# Thermal conductivity of the lattice: Mn3Sn2SO9, polymorph S1

The DFT runs are in VASP (r²SCAN+rVV10).

The nominal charges in Mn3Sn2SO9 are Mn +4, Sn +4, S -2 and O -2.

The phonons here are calculated in the learned interatomic potential that was used for the structure search.

Phonons carry heat in two ways. Each mode travels as a particle until it is scattered, which gives κ = Σ c·v·v·τ/V from its heat capacity c, group velocity v and lifetime τ. Where branches lie closer together than their widths, heat also passes between them like a wave. That second part, the coherence, comes from the terms of the Green–Kubo formula that join two different branches at one wave vector, each weighted by a Lorentzian of their difference in frequency with the sum of their widths. It is negligible in simple crystals, but its share grows with temperature, and it can dominate in large or soft cells. Both need the modes' widths, and so the cubic part of the energy.

## Polymorph S1

The structure (30 atoms in the primitive cell) is at rest in the potential, and its harmonic constants come from a supercell of 3360 atoms.

### How anharmonic it is

Six supercells were drawn at each temperature from the harmonic phonons' own distribution of displacements, with zero-point motion and without modes under 0.3 THz. The measure is the rms of the force that the harmonic constants miss, over the rms of the whole force. The test's supercell is smaller than the phonons', and has harmonic constants of its own. Perturbation theory is taken here to be rough where that passes 0.4.

| T (K) | All atoms | O | S | Mn | Sn |
| --- | --- | --- | --- | --- | --- |
| 100 | 0.193 | 0.186 | 0.208 | 0.229 | 0.188 |
| 300 | 0.231 | 0.232 | 0.201 | 0.336 | 0.206 |
| 600 | 0.313 | 0.313 | 0.275 | 0.425 | 0.266 |

### Third-order force constants

Each atom of the primitive cell was moved by ±0.03 Å along each axis, together with each atom within 5.23 Å of it, in a supercell of 180 atoms. That took 53,280 supercells. From the force F on a third atom, Φ = −[F(+,+) − F(+,−) − F(−,+) + F(−,−)]/(4h²), where h is the step. The constants were kept for the 35,028 ordered sets of three atoms, the first in the primitive cell, that all lie within that range of one another. They should not depend on the order of the three, and averaging over the orders changed them by 0.33%. They should also sum to zero over any one atom, since moving the whole crystal costs nothing. The cut-off breaks that rule slightly, and restoring it changed them by 0.54%.

### Widths

A mode decays into two others, or merges with one, at a rate given by the golden rule, and its width is that rate over 2π. The sum runs over a mesh of 140 wave vectors, of which 44 are distinct, with tetrahedra for the conservation of energy. Natural isotopes add a width that doesn't depend on temperature. Widths here are full widths in THz, and a lifetime is τ = 1/(2π × width). These are the optical modes at Γ. The rule fails for a mode that is wider than its frequency, and overstates the isotopes' width in a flat branch. No separate long-range electric term is added to the phonons, so the splitting of longitudinal from transverse optical modes is missing at Γ and rough near it.

| Mode | THz | Width at 100 K | 300 K | 600 K | From isotopes | Lifetime at 300 K (ps) |
| --- | --- | --- | --- | --- | --- | --- |
| 4 | 2.32 | 0.0262 | 0.1175 | 0.2483 | 0.0001 | 1.35 |
| 5 | 2.57 | 0.0164 | 0.0783 | 0.1663 | 0.0001 | 2.03 |
| 6 | 2.82 | 0.0118 | 0.0590 | 0.1282 | 0.0004 | 2.68 |
| 7 | 2.96 | 0.0270 | 0.1304 | 0.2789 | 0.0003 | 1.22 |
| 8 | 3.08 | 0.0107 | 0.0551 | 0.1195 | 0.0004 | 2.86 |
| 9 | 3.37 | 0.0197 | 0.0951 | 0.2019 | 0.0006 | 1.66 |
| 10 | 3.54 | 0.0171 | 0.0822 | 0.1756 | 0.0002 | 1.93 |
| 11 | 3.68 | 0.0223 | 0.1104 | 0.2366 | 0.0005 | 1.44 |
| 12 | 3.83 | 0.0121 | 0.0666 | 0.1467 | 0.0003 | 2.38 |
| 13 | 3.93 | 0.0106 | 0.0573 | 0.1250 | 0.0007 | 2.75 |
| 14 | 4.06 | 0.0490 | 0.1966 | 0.4117 | 0.0003 | 0.808 |
| 15 | 4.16 | 0.0255 | 0.1299 | 0.2790 | 0.0008 | 1.22 |
| 16 | 4.34 | 0.0259 | 0.1208 | 0.2578 | 0.0003 | 1.31 |
| 17 | 4.39 | 0.0366 | 0.1506 | 0.3151 | 0.0005 | 1.05 |
| 18 | 4.64 | 0.0233 | 0.1043 | 0.2217 | 0.0003 | 1.52 |
| 19 | 4.72 | 0.0279 | 0.1056 | 0.2219 | 0.0004 | 1.50 |
| 20 | 4.81 | 0.0162 | 0.0761 | 0.1619 | 0.0006 | 2.07 |
| 21 | 4.97 | 0.0212 | 0.0897 | 0.1904 | 0.0009 | 1.76 |
| 22 | 5.19 | 0.0259 | 0.1118 | 0.2379 | 0.0005 | 1.42 |
| 23 | 5.29 | 0.0301 | 0.1250 | 0.2661 | 0.0003 | 1.27 |
| 24 | 5.60 | 0.0562 | 0.1902 | 0.3919 | 0.0011 | 0.832 |
| 25 | 5.80 | 0.0360 | 0.1435 | 0.3011 | 0.0004 | 1.11 |
| 26 | 5.95 | 0.0368 | 0.1581 | 0.3371 | 0.0011 | 1.000 |
| 27 | 6.22 | 0.0455 | 0.1728 | 0.3647 | 0.0006 | 0.918 |
| 28 | 6.40 | 0.0697 | 0.2512 | 0.5230 | 0.0006 | 0.632 |
| 29 | 6.42 | 0.0340 | 0.1320 | 0.2789 | 0.0006 | 1.20 |
| 30 | 6.51 | 0.0567 | 0.2137 | 0.4479 | 0.0004 | 0.744 |
| 31 | 6.85 | 0.0547 | 0.1857 | 0.3857 | 0.0010 | 0.853 |
| 32 | 6.87 | 0.0494 | 0.1711 | 0.3577 | 0.0009 | 0.926 |
| 33 | 6.99 | 0.0338 | 0.1217 | 0.2566 | 0.0006 | 1.30 |
| 34 | 7.17 | 0.0655 | 0.2105 | 0.4338 | 0.0005 | 0.754 |
| 35 | 7.35 | 0.0624 | 0.2233 | 0.4703 | 0.0010 | 0.710 |
| 36 | 7.42 | 0.0952 | 0.3633 | 0.7735 | 0.0003 | 0.438 |
| 37 | 7.59 | 0.0732 | 0.2262 | 0.4645 | 0.0013 | 0.700 |
| 38 | 7.72 | 0.0688 | 0.2568 | 0.5489 | 0.0005 | 0.619 |
| 39 | 7.79 | 0.1029 | 0.3428 | 0.7148 | 0.0006 | 0.464 |
| 40 | 8.40 | 0.0809 | 0.2974 | 0.6378 | 0.0005 | 0.534 |
| 41 | 8.41 | 0.0627 | 0.2382 | 0.5151 | 0.0009 | 0.666 |
| 42 | 8.58 | 0.0782 | 0.2504 | 0.5390 | 0.0030 | 0.628 |
| 43 | 8.67 | 0.0660 | 0.1993 | 0.4096 | 0.0066 | 0.773 |
| 44 | 9.00 | 0.1030 | 0.3371 | 0.6990 | 0.0013 | 0.470 |
| 45 | 9.31 | 0.0857 | 0.2727 | 0.5647 | 0.0010 | 0.582 |
| 46 | 9.37 | 0.0967 | 0.2844 | 0.5853 | 0.0006 | 0.558 |
| 47 | 9.59 | 0.0700 | 0.2058 | 0.4243 | 0.0011 | 0.769 |
| 48 | 9.71 | 0.1167 | 0.3487 | 0.7123 | 0.0015 | 0.455 |
| 49 | 9.86 | 0.1275 | 0.3330 | 0.6658 | 0.0025 | 0.474 |
| 50 | 10.28 | 0.1224 | 0.3617 | 0.7370 | 0.0015 | 0.438 |
| 51 | 10.50 | 0.1977 | 0.5198 | 1.0381 | 0.0006 | 0.306 |
| 52 | 10.71 | 0.1320 | 0.3293 | 0.6525 | 0.0007 | 0.482 |
| 53 | 11.29 | 0.1525 | 0.4225 | 0.8536 | 0.0010 | 0.376 |
| 54 | 11.54 | 0.1319 | 0.3639 | 0.7371 | 0.0014 | 0.436 |
| 55 | 11.74 | 0.1910 | 0.4758 | 0.9463 | 0.0000 | 0.335 |
| 56 | 12.14 | 0.2229 | 0.5578 | 1.1058 | 0.0023 | 0.284 |
| 57 | 12.20 | 0.1959 | 0.4796 | 0.9492 | 0.0024 | 0.330 |
| 58 | 12.82 | 0.1536 | 0.3804 | 0.7518 | 0.0099 | 0.408 |
| 59 | 12.92 | 0.1542 | 0.3782 | 0.7482 | 0.0020 | 0.419 |
| 60 | 13.11 | 0.1441 | 0.3737 | 0.7477 | 0.0018 | 0.424 |
| 61 | 13.39 | 0.1611 | 0.3748 | 0.7355 | 0.0015 | 0.423 |
| 62 | 14.62 | 0.1599 | 0.3419 | 0.6584 | 0.0026 | 0.462 |
| 63 | 14.85 | 0.1205 | 0.2933 | 0.5808 | 0.0054 | 0.533 |
| 64 | 15.31 | 0.0873 | 0.2310 | 0.4644 | 0.0002 | 0.688 |
| 65 | 15.34 | 0.1386 | 0.2904 | 0.5602 | 0.0015 | 0.545 |
| 66 | 15.42 | 0.1215 | 0.2824 | 0.5526 | 0.0049 | 0.554 |
| 67 | 15.55 | 0.1364 | 0.2986 | 0.5819 | 0.0128 | 0.511 |
| 68 | 15.79 | 0.2099 | 0.4379 | 0.8630 | 0.0037 | 0.360 |
| 69 | 15.90 | 0.1121 | 0.2664 | 0.5270 | 0.0021 | 0.593 |
| 70 | 15.96 | 0.3270 | 0.6649 | 1.3056 | 0.0128 | 0.235 |
| 71 | 16.80 | 0.2213 | 0.4897 | 0.9529 | 0.0010 | 0.324 |
| 72 | 16.90 | 0.1356 | 0.2822 | 0.5369 | 0.0044 | 0.555 |
| 73 | 17.10 | 0.1256 | 0.2656 | 0.5119 | 0.0039 | 0.590 |
| 74 | 17.25 | 0.1087 | 0.2151 | 0.4085 | 0.0040 | 0.726 |
| 75 | 17.31 | 0.1004 | 0.1978 | 0.3724 | 0.0046 | 0.786 |
| 76 | 18.13 | 0.1052 | 0.2001 | 0.3735 | 0.0000 | 0.795 |
| 77 | 18.50 | 0.1487 | 0.2659 | 0.4880 | 0.0054 | 0.587 |
| 78 | 18.80 | 0.1383 | 0.2637 | 0.4993 | 0.0054 | 0.591 |
| 79 | 18.83 | 0.1799 | 0.3375 | 0.6334 | 0.0032 | 0.467 |
| 80 | 19.13 | 0.1248 | 0.2429 | 0.4617 | 0.0050 | 0.642 |
| 81 | 19.19 | 0.1849 | 0.3553 | 0.6702 | 0.0002 | 0.448 |
| 82 | 19.71 | 0.2141 | 0.3888 | 0.7125 | 0.0000 | 0.409 |
| 83 | 19.91 | 0.1828 | 0.3264 | 0.5965 | 0.0238 | 0.454 |
| 84 | 21.34 | 0.1137 | 0.1996 | 0.3635 | 0.1364 | 0.474 |
| 85 | 24.66 | 0.4525 | 0.6719 | 1.1581 | 0.0769 | 0.213 |
| 86 | 25.06 | 0.2213 | 0.3445 | 0.6048 | 0.0128 | 0.445 |
| 87 | 26.65 | 0.1108 | 0.1879 | 0.3386 | 0.0000 | 0.847 |
| 88 | 27.17 | 0.1533 | 0.2577 | 0.4605 | 0.0523 | 0.513 |
| 89 | 31.16 | 0.0624 | 0.0885 | 0.1458 | 0.0000 | 1.80 |
| 90 | 31.38 | 0.0818 | 0.1279 | 0.2176 | 0.0313 | 1.000 |

Over the whole mesh at 300 K, with the branches numbered by frequency and the means weighted by heat capacity:

| Branch | Mean THz | Heat capacity (kJ/(m³ K)) | Mean speed (km/s) | Mean width (THz) | Particle conductivity (mW/(m K)) |
| --- | --- | --- | --- | --- | --- |
| 1 | 1.61 | 36.9 | 1.749 | 0.0535 | 318.4 |
| 2 | 1.87 | 36.8 | 1.776 | 0.0389 | 439.2 |
| 3 | 2.36 | 36.6 | 1.643 | 0.0541 | 439.8 |
| 4 | 2.61 | 36.8 | 1.014 | 0.0643 | 49.7 |
| 5 | 2.83 | 36.7 | 0.811 | 0.0655 | 40.6 |
| 6 | 3.01 | 36.6 | 0.566 | 0.0718 | 12.3 |
| 7 | 3.15 | 36.6 | 0.577 | 0.0731 | 12.5 |
| 8 | 3.28 | 36.5 | 0.623 | 0.0765 | 15.1 |
| 9 | 3.41 | 36.4 | 0.520 | 0.0783 | 8.7 |
| 10 | 3.54 | 36.4 | 0.567 | 0.0817 | 11.4 |
| 11 | 3.67 | 36.3 | 0.569 | 0.0883 | 9.6 |
| 12 | 3.82 | 36.2 | 0.452 | 0.0962 | 5.5 |
| 13 | 3.97 | 36.1 | 0.379 | 0.0986 | 3.5 |
| 14 | 4.09 | 36.0 | 0.459 | 0.1018 | 5.2 |
| 15 | 4.18 | 36.0 | 0.367 | 0.1053 | 3.1 |
| 16 | 4.29 | 35.9 | 0.407 | 0.1012 | 4.0 |
| 17 | 4.43 | 35.8 | 0.399 | 0.1001 | 4.0 |
| 18 | 4.54 | 35.7 | 0.448 | 0.0932 | 5.3 |
| 19 | 4.69 | 35.6 | 0.434 | 0.1002 | 4.5 |
| 20 | 4.81 | 35.6 | 0.461 | 0.1066 | 4.7 |
| 21 | 4.96 | 35.4 | 0.441 | 0.1078 | 4.1 |
| 22 | 5.12 | 35.3 | 0.461 | 0.1115 | 4.5 |
| 23 | 5.27 | 35.2 | 0.663 | 0.1211 | 9.0 |
| 24 | 5.45 | 35.1 | 0.676 | 0.1333 | 7.7 |
| 25 | 5.66 | 34.9 | 0.696 | 0.1564 | 7.5 |
| 26 | 5.89 | 34.7 | 0.739 | 0.1701 | 7.9 |
| 27 | 6.09 | 34.5 | 0.462 | 0.1796 | 2.7 |
| 28 | 6.26 | 34.4 | 0.605 | 0.1713 | 4.8 |
| 29 | 6.43 | 34.2 | 0.507 | 0.1895 | 2.9 |
| 30 | 6.55 | 34.1 | 0.412 | 0.2019 | 1.9 |
| 31 | 6.72 | 33.9 | 0.399 | 0.2087 | 1.7 |
| 32 | 6.86 | 33.8 | 0.452 | 0.2094 | 2.3 |
| 33 | 7.04 | 33.6 | 0.423 | 0.2045 | 2.1 |
| 34 | 7.19 | 33.5 | 0.420 | 0.2188 | 1.8 |
| 35 | 7.35 | 33.3 | 0.502 | 0.2506 | 2.4 |
| 36 | 7.53 | 33.1 | 0.477 | 0.2739 | 1.8 |
| 37 | 7.67 | 33.0 | 0.473 | 0.2820 | 1.8 |
| 38 | 7.87 | 32.8 | 0.506 | 0.2734 | 2.0 |
| 39 | 8.05 | 32.6 | 0.561 | 0.2565 | 2.5 |
| 40 | 8.31 | 32.3 | 0.349 | 0.2769 | 1.0 |
| 41 | 8.45 | 32.1 | 0.422 | 0.2786 | 1.3 |
| 42 | 8.59 | 32.0 | 0.436 | 0.2731 | 1.5 |
| 43 | 8.73 | 31.8 | 0.442 | 0.2985 | 1.4 |
| 44 | 8.91 | 31.6 | 0.355 | 0.3174 | 0.8 |
| 45 | 9.07 | 31.4 | 0.441 | 0.3269 | 1.4 |
| 46 | 9.28 | 31.2 | 0.611 | 0.3479 | 2.1 |
| 47 | 9.54 | 30.9 | 0.565 | 0.3071 | 1.9 |
| 48 | 9.73 | 30.6 | 0.273 | 0.2856 | 0.5 |
| 49 | 9.86 | 30.5 | 0.215 | 0.2893 | 0.3 |
| 50 | 10.13 | 30.1 | 0.538 | 0.3384 | 1.7 |
| 51 | 10.44 | 29.7 | 1.044 | 0.3770 | 5.5 |
| 52 | 10.67 | 29.5 | 1.005 | 0.3853 | 5.6 |
| 53 | 11.35 | 28.6 | 0.542 | 0.4577 | 1.1 |
| 54 | 11.60 | 28.2 | 0.371 | 0.4416 | 0.6 |
| 55 | 11.99 | 27.7 | 0.590 | 0.4658 | 1.7 |
| 56 | 12.21 | 27.4 | 0.433 | 0.4974 | 0.6 |
| 57 | 12.47 | 27.1 | 0.571 | 0.4838 | 1.5 |
| 58 | 12.83 | 26.6 | 0.432 | 0.4211 | 0.8 |
| 59 | 13.15 | 26.2 | 0.742 | 0.3618 | 2.4 |
| 60 | 13.51 | 25.7 | 0.556 | 0.4018 | 1.4 |
| 61 | 13.98 | 25.0 | 0.969 | 0.4378 | 3.9 |
| 62 | 14.53 | 24.3 | 0.524 | 0.3519 | 1.3 |
| 63 | 14.90 | 23.7 | 0.607 | 0.3182 | 1.8 |
| 64 | 15.22 | 23.3 | 0.326 | 0.2483 | 0.7 |
| 65 | 15.40 | 23.0 | 0.382 | 0.2742 | 0.9 |
| 66 | 15.54 | 22.9 | 0.255 | 0.2816 | 0.4 |
| 67 | 15.82 | 22.5 | 0.503 | 0.4335 | 1.1 |
| 68 | 15.96 | 22.3 | 0.432 | 0.5466 | 0.7 |
| 69 | 16.09 | 22.1 | 0.425 | 0.5034 | 0.8 |
| 70 | 16.33 | 21.8 | 0.655 | 0.3357 | 1.9 |
| 71 | 16.65 | 21.3 | 0.657 | 0.3267 | 1.8 |
| 72 | 16.89 | 21.0 | 0.467 | 0.2868 | 1.0 |
| 73 | 17.12 | 20.7 | 0.488 | 0.2902 | 1.2 |
| 74 | 17.29 | 20.5 | 0.484 | 0.2895 | 1.2 |
| 75 | 17.70 | 19.9 | 0.743 | 0.3036 | 2.7 |
| 76 | 18.29 | 19.1 | 0.355 | 0.2509 | 0.7 |
| 77 | 18.60 | 18.7 | 0.284 | 0.2783 | 0.4 |
| 78 | 18.78 | 18.5 | 0.312 | 0.3281 | 0.3 |
| 79 | 18.93 | 18.3 | 0.258 | 0.2791 | 0.3 |
| 80 | 19.06 | 18.1 | 0.218 | 0.2743 | 0.2 |
| 81 | 19.35 | 17.8 | 0.387 | 0.3434 | 0.5 |
| 82 | 19.79 | 17.2 | 0.248 | 0.3922 | 0.2 |
| 83 | 19.97 | 17.0 | 0.251 | 0.4124 | 0.2 |
| 84 | 21.39 | 15.3 | 0.335 | 0.2771 | 0.6 |
| 85 | 24.60 | 11.8 | 0.366 | 0.9578 | 0.1 |
| 86 | 25.21 | 11.2 | 1.391 | 0.3655 | 4.3 |
| 87 | 26.93 | 9.6 | 0.575 | 0.2701 | 0.7 |
| 88 | 27.29 | 9.3 | 0.410 | 0.3415 | 0.3 |
| 89 | 31.46 | 6.2 | 0.547 | 0.2280 | 1.0 |
| 90 | 31.61 | 6.2 | 0.413 | 0.2063 | 0.3 |

The heat capacity comes to 2.54 MJ/(m³ K), and the last column to 1.54 W/(m K). The mean mode moves at 0.56 km/s and has a width of 0.24 THz, against a mean spacing between branches of 31.82/90 = 0.35 THz. Weighted by the particle conductivity, the median speed is 2.72 km/s, the median lifetime 10 ps and the median mean free path 27 nm.

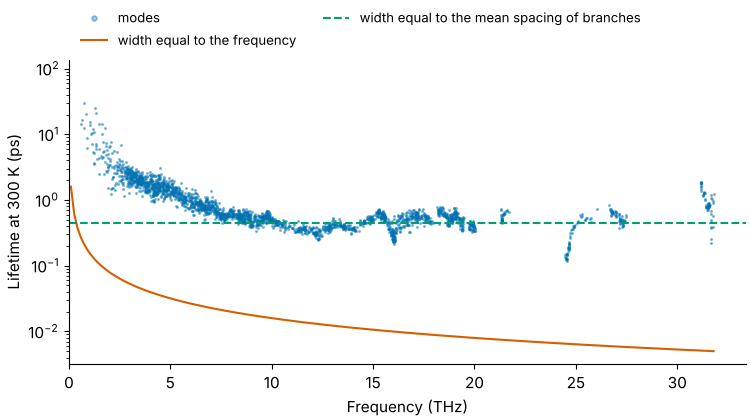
The lifetimes at 300 K of 2,500 modes of S1, picked at random from the mesh's distinct wave vectors. Modes below the dashed line overlap their neighbours, as do some above it where branches crowd. Below the solid line a mode would hardly oscillate, and none of those drawn lies there.

### The conductivity

Conductivities are in W/(m K). x, y and z are the Cartesian axes in which the conventional cell's unit vectors are a = (1.000, 0.000, 0.000), b = (0.000, 1.000, 0.000), c = (−0.126, 0.000, 0.992).

| T (K) | xx | yy | zz | yz | xz | xy | Mean as particles | Mean between branches | Mean in total | Width ÷ frequency, capped at 100%, mean by heat capacity |
| --- | --- | --- | --- | --- | --- | --- | --- | --- | --- | --- |
| 50 | 13.346 | 25.305 | 24.552 | 0.000 | 0.470 | 0.000 | 21.052 | 0.015 | 21.067 | 0.2% |
| 100 | 4.019 | 8.033 | 6.888 | 0.000 | −0.002 | 0.000 | 6.199 | 0.114 | 6.313 | 0.7% |
| 150 | 2.418 | 4.766 | 3.984 | 0.000 | −0.028 | 0.000 | 3.488 | 0.235 | 3.722 | 1.2% |
| 200 | 1.838 | 3.534 | 2.936 | 0.000 | −0.030 | 0.000 | 2.433 | 0.337 | 2.769 | 1.7% |
| 300 | 1.385 | 2.537 | 2.109 | 0.000 | −0.027 | 0.000 | 1.535 | 0.475 | 2.010 | 2.7% |
| 400 | 1.197 | 2.113 | 1.760 | 0.000 | −0.025 | 0.000 | 1.132 | 0.558 | 1.690 | 3.5% |
| 500 | 1.092 | 1.876 | 1.566 | 0.000 | −0.025 | 0.000 | 0.900 | 0.612 | 1.511 | 4.4% |
| 600 | 1.025 | 1.724 | 1.441 | 0.000 | −0.025 | 0.000 | 0.748 | 0.649 | 1.397 | 5.3% |
| 750 | 0.960 | 1.574 | 1.319 | 0.000 | −0.025 | 0.000 | 0.597 | 0.687 | 1.284 | 6.6% |
| 900 | 0.917 | 1.474 | 1.239 | 0.000 | −0.025 | 0.000 | 0.498 | 0.712 | 1.210 | 7.9% |

At 300 K the principal values are 1.38, 2.11 and 2.54, and the terms between branches give 24% of the mean. From 300 to 600 K the mean goes as T to the power −0.53, where particles with a classical heat capacity would give −1. The value at 50 K hangs on few modes, and is the least sure.

With the heat capacity C, the mean conductivity gives the diffusivity κ/C, which sets how fast a change of temperature spreads, and the effusivity √(κC), which sets how much heat a surface takes up.

| T (K) | κ (W/(m K)) | C (MJ/(m³ K)) | Diffusivity (mm²/s) | Effusivity (W √s/(m² K)) |
| --- | --- | --- | --- | --- |
| 100 | 6.31 | 1.08 | 5.82 | 2620 |
| 300 | 2.01 | 2.54 | 0.791 | 2260 |
| 600 | 1.40 | 3.09 | 0.452 | 2080 |

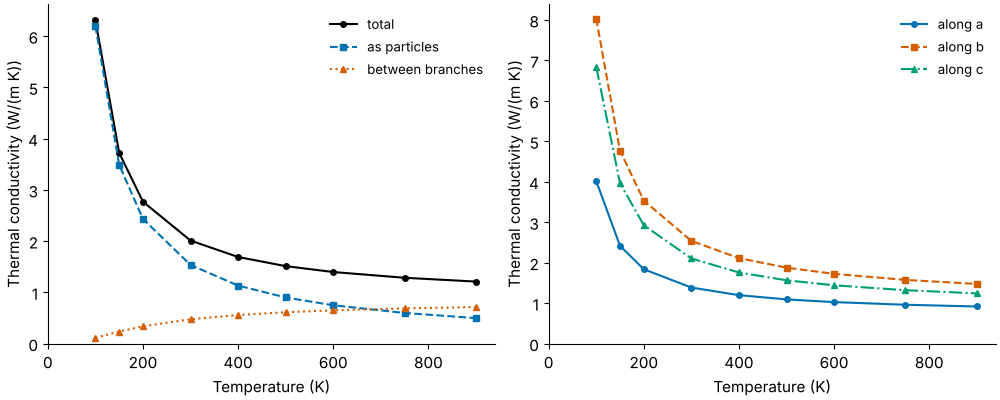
The lattice's thermal conductivity of S1, from the first run (on a mesh, with Lorentzian lines), as the mean over directions with its two parts (left), and in total along the conventional cell's axes (right).

### Which phonons carry it

| Frequency (THz) | Particle conductivity at 300 K (mW/(m K)) |
| --- | --- |
| 0.00 to 1.59 | 726.5 |
| 1.59 to 3.18 | 579.6 |
| 3.18 to 4.77 | 87.6 |
| 4.77 to 6.36 | 51.5 |
| 6.36 to 7.95 | 20.8 |
| 7.95 to 9.54 | 12.8 |
| 9.54 to 11.14 | 14.4 |
| 11.14 to 12.73 | 6.0 |
| 12.73 to 14.32 | 8.3 |
| 14.32 to 15.91 | 6.3 |
| 15.91 to 17.50 | 8.4 |
| 17.50 to 19.09 | 4.6 |
| 19.09 to 20.68 | 0.9 |
| 20.68 to 22.27 | 0.6 |
| 22.27 to 23.86 | 0.0 |
| 23.86 to 25.45 | 2.7 |
| 25.45 to 27.04 | 2.2 |
| 27.04 to 28.63 | 0.5 |
| 28.63 to 30.23 | 0.0 |
| 30.23 to 31.82 | 1.3 |

| Mean free path up to (nm) | Share of the particle conductivity |
| --- | --- |
| 0.24 | 0.9% |
| 0.48 | 3.9% |
| 0.96 | 8.7% |
| 1.9 | 14.5% |
| 3.9 | 19.5% |
| 7.7 | 27.5% |
| 15 | 40.7% |
| 31 | 58.4% |
| 62 | 73.1% |
| 124 | 91.1% |

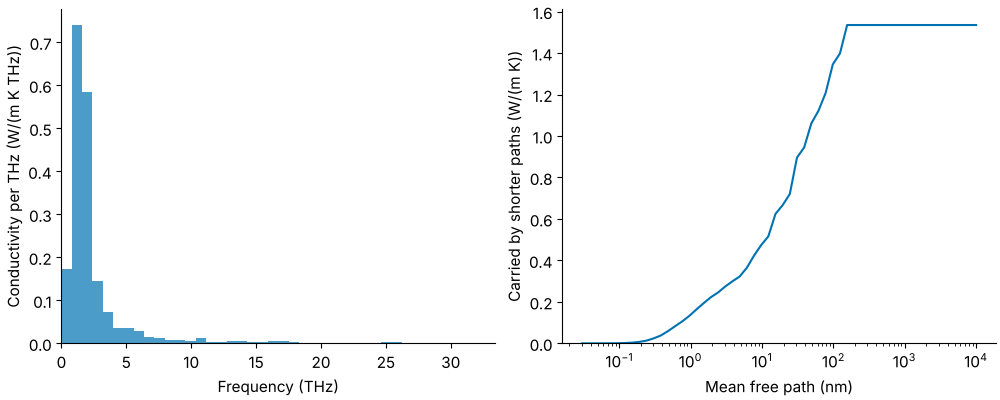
Which phonons of S1 carry the particle part of the conductivity at 300 K, by frequency (left) and accumulated over mean free path (right). Half of it comes from under 1.6 THz, and half from paths shorter than 27 nm.

Walls a distance L apart add a rate of about v/L to each mode. This is the mean conductivity with them, taking the terms between branches as unchanged, beside that of an isotopically pure crystal.

| T (K) | Large crystal | L = 10 nm | L = 30 nm | L = 100 nm | L = 1,000 nm | No isotopes |
| --- | --- | --- | --- | --- | --- | --- |
| 100 | 6.31 | 1.06 | 1.84 | 3.05 | 5.37 | 6.37 |
| 300 | 2.01 | 1.07 | 1.35 | 1.65 | 1.95 | 2.02 |
| 600 | 1.40 | 1.04 | 1.18 | 1.30 | 1.38 | 1.40 |

### Convergence

At 300 K, as means over directions in W/(m K):

| Run | Wave vectors | Range of the constants (Å) | As particles | Between branches | Total |
| --- | --- | --- | --- | --- | --- |
| Main | 140 | 5.23 | 1.535 | 0.475 | 2.010 |
| Coarser mesh | 72 | 5.23 | 1.328 | 0.475 | 1.803 |
| Coarser mesh and shorter range | 72 | 4.29 | 1.240 | 0.478 | 1.718 |

The bar below also uses the test against r²SCAN+rVV10 that was made for the thermal expansion, in which the potential's harmonic forces were 1.03 times DFT's, and its anharmonic ones 1.02 times.

The runs' differences give an error bar on the mean at 300 K. Where the finer mesh gives more, what a mesh misses is taken to go as its spacing. The particle part goes as the harmonic constants to the power 3.5, over the square of the cubic ones, and the coherence roughly as the root of the harmonic ones. Scaling each set to match DFT's forces gives the last two rows.

| Source | Arithmetic | Change (W/(m K)) |
| --- | --- | --- |
| Mesh, carried on to an endless one | (2.010 − 1.803)/(∛(140/72) − 1) | 0.834 |
| Range of the constants | 1.718 − 1.803 | −0.085 |
| The potential against DFT, in the particle part | 1.535 × (1.02²/1.03^3.5 − 1) | −0.095 |
| The potential against DFT, in the coherence | 0.475 × (1/√1.03 − 1) | −0.007 |

The root of the sum of their squares is 0.844 W/(m K).

A finite mesh misses the longest sound waves, and relaxation times treat collisions that keep the crystal momentum as if they resisted the flow. Both tend to make the value too low, and leaving out four-phonon scattering and defects makes it too high.

## The polymorph's values

At 300 K the mean is 2.0 ± 0.8 W/(m K). That bar is the mean's alone, and covers the mesh and the range of the third-order constants, and the potential's difference from DFT. It doesn't cover the harmonic supercell's size, four-phonon scattering, the shift of frequencies with temperature or defects, which may matter more.

At 300 K S1 conducts 1.39, 2.54 and 2.10 W/(m K) along its conventional axes a, b and c. Half of its particle part comes from mean free paths under 27 nm, and grains of 30 nm would bring the mean down to 1.35 W/(m K).

In S1 a coarser mesh changes the value at 300 K by −10%, so it isn't converged to better than that. The potential has no spins, so magnetic order, its heat capacity and its coupling to the lattice are left out. For Mn in S1 42% of the rms force isn't harmonic at 600 K, so that element's motion is rough from there. No separate long-range electric term is added to the phonons, so the splitting of longitudinal from transverse optical modes is missing at Γ and rough near it. The values are for a perfect crystal, and assume that the phase survives at each temperature.


